# Thermoelectric transport: Eu3Nb4CrO16, polymorph S1

The bands are VASP's, in r²SCAN, with a Hubbard U where the polymorph has one.

The nominal charges in Eu3Nb4CrO16 are Eu +3, Nb +5, Cr +3 and O -2.

## Thermoelectric transport in Eu3Nb4CrO16 (S1)

The values are those of state S1, which stands for the polymorph. The bands, and any rates of scattering, are those of the calculation of the carriers.

### From the bands alone

The Seebeck coefficient S is the mean entropy that a carrier takes with it, over its charge. It depends on how the time between collisions changes with energy, and not on its size, so with few carriers, all of one kind, the bands nearly settle it. Rigid bands are filled to each doping. Two simple models show how much it hangs on the scattering: one time for all carriers, and a rate in proportion to the density of states, as sound waves give. σ/τ is the conductivity for each second of that one time. A mean S is tr(σS)/tr σ, in which each direction counts by its conductivity, so off-diagonal terms can put it outside the three entries shown. The second model's rate can turn the sign of S, which is that model's doing and no prediction. Where heat excites about as many carriers as the doping gives, electrons and holes cancel in S, which then hangs on the gap and on the ratio of their times.

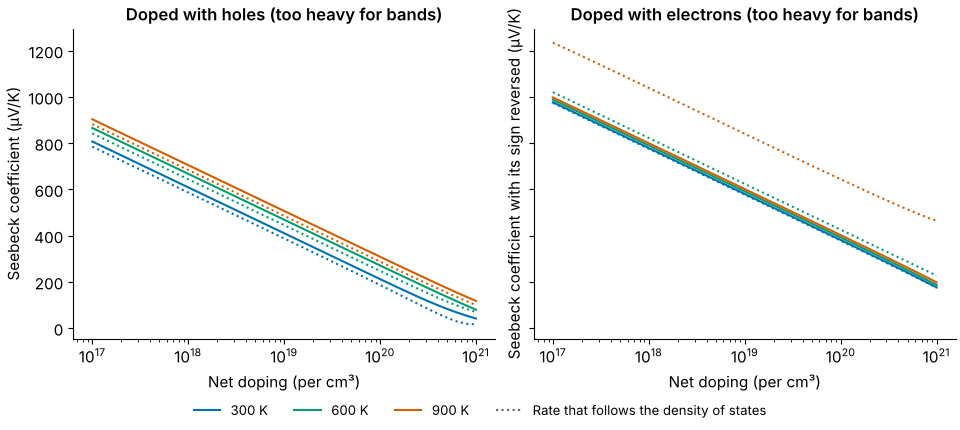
The Seebeck coefficient of Eu3Nb4CrO16 (S1) from its bands alone, for grains side by side. Solid lines give every carrier the same time between collisions, and dotted ones a rate of scattering in proportion to the density of states. Where the carriers are too heavy for bands, the values are only formal.

With holes, which are too heavy for band transport, so that these are formal values, BoltzTraP2's sums give the following, with S in μV/K:

| T (K) | Net doping per cm³ | Fermi level into the band (eV) | S xx | S yy | S zz | Mean S | Mean S in the second model | σ/τ (S/(m s)) |
| --- | --- | --- | --- | --- | --- | --- | --- | --- |
| 300 | 10¹⁷ | −0.195 | +745 | +799 | +821 | +808 | +785 | 2.76×10¹⁴ |
| 300 | 3×10¹⁷ | −0.166 | +650 | +704 | +727 | +713 | +691 | 8.29×10¹⁴ |
| 300 | 10¹⁸ | −0.135 | +547 | +600 | +623 | +609 | +587 | 2.76×10¹⁵ |
| 300 | 3×10¹⁸ | −0.106 | +452 | +506 | +528 | +514 | +492 | 8.28×10¹⁵ |
| 300 | 10¹⁹ | −0.075 | +349 | +402 | +425 | +411 | +388 | 2.75×10¹⁶ |
| 300 | 3×10¹⁹ | −0.045 | +255 | +307 | +330 | +316 | +293 | 8.21×10¹⁶ |
| 300 | 10²⁰ | −0.009 | +156 | +202 | +228 | +212 | +187 | 2.67×10¹⁷ |
| 300 | 3×10²⁰ | +0.033 | +80 | +105 | +143 | +121 | +88 | 7.25×10¹⁷ |
| 300 | 10²¹ | +0.102 | +34 | +11 | +68 | +41 | +16 | 1.57×10¹⁸ |
| 600 | 10¹⁷ | −0.435 | +889 | +850 | +886 | +866 | +843 | 1.93×10¹⁴ |
| 600 | 3×10¹⁷ | −0.378 | +795 | +755 | +792 | +771 | +748 | 5.78×10¹⁴ |
| 600 | 10¹⁸ | −0.316 | +691 | +652 | +688 | +668 | +644 | 1.93×10¹⁵ |
| 600 | 3×10¹⁸ | −0.259 | +597 | +557 | +593 | +573 | +549 | 5.78×10¹⁵ |
| 600 | 10¹⁹ | −0.196 | +494 | +453 | +490 | +469 | +446 | 1.92×10¹⁶ |
| 600 | 3×10¹⁹ | −0.138 | +402 | +358 | +395 | +375 | +351 | 5.71×10¹⁶ |
| 600 | 10²⁰ | −0.073 | +308 | +254 | +292 | +271 | +248 | 1.85×10¹⁷ |
| 600 | 3×10²⁰ | −0.007 | +244 | +160 | +198 | +178 | +155 | 5.10×10¹⁷ |
| 600 | 10²¹ | +0.088 | +261 | +64 | +95 | +80 | +70 | 1.27×10¹⁸ |
| 900 | 10¹⁷ | −0.693 | +1280 | +890 | +921 | +904 | +883 | 1.45×10¹⁴ |
| 900 | 3×10¹⁷ | −0.608 | +1186 | +796 | +827 | +809 | +788 | 4.34×10¹⁴ |
| 900 | 10¹⁸ | −0.514 | +1082 | +692 | +723 | +705 | +684 | 1.45×10¹⁵ |
| 900 | 3×10¹⁸ | −0.429 | +988 | +597 | +628 | +611 | +590 | 4.34×10¹⁵ |
| 900 | 10¹⁹ | −0.335 | +885 | +494 | +524 | +507 | +486 | 1.44×10¹⁶ |
| 900 | 3×10¹⁹ | −0.249 | +793 | +399 | +430 | +412 | +391 | 4.30×10¹⁶ |
| 900 | 10²⁰ | −0.153 | +697 | +296 | +326 | +309 | +288 | 1.40×10¹⁷ |
| 900 | 3×10²⁰ | −0.059 | +621 | +203 | +232 | +215 | +195 | 3.95×10¹⁷ |
| 900 | 10²¹ | +0.064 | +553 | +110 | +128 | +118 | +100 | 1.06×10¹⁸ |

With four different tenths of the k-points left out of the fit, the mean S at 300 K and 10¹⁹ holes per cm³ is +410.7, +410.7, +410.2 and +412.0.

With electrons, which are too heavy for band transport, so that these are formal values, BoltzTraP2's sums give the following, with S in μV/K:

| T (K) | Net doping per cm³ | Fermi level into the band (eV) | S xx | S yy | S zz | Mean S | Mean S in the second model | σ/τ (S/(m s)) |
| --- | --- | --- | --- | --- | --- | --- | --- | --- |
| 300 | 10¹⁷ | −0.266 | −1005 | −1008 | −975 | −977 | −974 | 1.96×10¹³ |
| 300 | 3×10¹⁷ | −0.238 | −910 | −913 | −880 | −883 | −880 | 5.89×10¹³ |
| 300 | 10¹⁸ | −0.206 | −807 | −810 | −776 | −779 | −776 | 1.96×10¹⁴ |
| 300 | 3×10¹⁸ | −0.178 | −712 | −715 | −681 | −684 | −681 | 5.89×10¹⁴ |
| 300 | 10¹⁹ | −0.147 | −608 | −611 | −578 | −581 | −577 | 1.96×10¹⁵ |
| 300 | 3×10¹⁹ | −0.118 | −513 | −516 | −483 | −486 | −483 | 5.87×10¹⁵ |
| 300 | 10²⁰ | −0.087 | −409 | −412 | −379 | −382 | −378 | 1.94×10¹⁶ |
| 300 | 3×10²⁰ | −0.058 | −313 | −317 | −282 | −285 | −283 | 5.69×10¹⁶ |
| 300 | 10²¹ | −0.023 | −203 | −209 | −173 | −176 | −175 | 1.75×10¹⁷ |
| 600 | 10¹⁷ | −0.560 | −1000 | −1008 | −987 | −989 | −1021 | 1.03×10¹³ |
| 600 | 3×10¹⁷ | −0.503 | −906 | −913 | −892 | −894 | −926 | 3.10×10¹³ |
| 600 | 10¹⁸ | −0.440 | −802 | −809 | −788 | −790 | −823 | 1.03×10¹⁴ |
| 600 | 3×10¹⁸ | −0.384 | −707 | −715 | −694 | −695 | −728 | 3.10×10¹⁴ |
| 600 | 10¹⁹ | −0.321 | −603 | −611 | −590 | −592 | −624 | 1.03×10¹⁵ |
| 600 | 3×10¹⁹ | −0.264 | −509 | −516 | −495 | −497 | −529 | 3.09×10¹⁵ |
| 600 | 10²⁰ | −0.202 | −404 | −412 | −391 | −393 | −426 | 1.02×10¹⁶ |
| 600 | 3×10²⁰ | −0.144 | −308 | −316 | −294 | −296 | −331 | 3.00×10¹⁶ |
| 600 | 10²¹ | −0.077 | −198 | −206 | −185 | −187 | −227 | 9.25×10¹⁶ |
| 900 | 10¹⁷ | −0.856 | −999 | −1048 | −995 | −998 | −1235 | 7.00×10¹² |
| 900 | 3×10¹⁷ | −0.771 | −904 | −957 | −901 | −904 | −1143 | 2.10×10¹³ |
| 900 | 10¹⁸ | −0.678 | −800 | −853 | −797 | −800 | −1039 | 7.00×10¹³ |
| 900 | 3×10¹⁸ | −0.592 | −706 | −759 | −702 | −705 | −944 | 2.10×10¹⁴ |
| 900 | 10¹⁹ | −0.499 | −602 | −655 | −598 | −602 | −841 | 6.99×10¹⁴ |
| 900 | 3×10¹⁹ | −0.414 | −507 | −560 | −503 | −507 | −747 | 2.09×10¹⁵ |
| 900 | 10²⁰ | −0.320 | −403 | −456 | −399 | −403 | −644 | 6.93×10¹⁵ |
| 900 | 3×10²⁰ | −0.233 | −306 | −362 | −303 | −307 | −553 | 2.04×10¹⁶ |
| 900 | 10²¹ | −0.133 | −196 | −259 | −194 | −198 | −464 | 6.30×10¹⁶ |

With four different tenths of the k-points left out of the fit, the mean S at 300 K and 10¹⁹ electrons per cm³ is −580.3, −580.4, −580.6 and −580.6.

### Limits

The error bar on a Seebeck coefficient from the bands alone is its largest change when a tenth of the k-points is left out of the fit. That covers the sampling alone, and not the functional or the model. Spin–orbit coupling is left out of S1, though heavy elements make up much of a band edge in the earlier run without U, so that side's mass is uncertain. U − J is 2.9 eV on Cr d, as fixed by matching half of HSE06's gap in this compound; 5.6 eV on Eu f, as fixed by matching HSE06's gap in this compound. The moments were started opposed, as in the lowest of the calculated orders that fit this cell, and the cell ended with 6.0 μB. That state is kept at every temperature. That parts the two spins' edges by 387 meV for holes and 0 meV for electrons. Once heat disorders the moments both spins would count alike, which can double a band's effective density of states and add up to (k/e) ln 2 to the size of its Seebeck coefficient. Spin–orbit coupling is left out, though it's strong in the open f shell of Eu. So the moments are of spin alone, and wherever f states carry the current these values may be off by far more than their error bars. Any open shell's filling is the one in which the run settled, and wasn't compared with others. No power factor is given. Moments that heat has disordered would scatter the carriers and change their bands, which this calculation leaves out. The holes are so heavy that they may hop, and the Seebeck coefficient of a band then doesn't apply. The electrons are so heavy that they may hop, and the Seebeck coefficient of a band then doesn't apply. The bands are taken as rigid, and as they are at 0 K. Whether the crystal can be doped so far, or survives these temperatures, isn't decided here.
